# Phonon polaritons: Ce3Tl2Zn2O9, polymorph S1

The nominal charges in Ce3Tl2Zn2O9 are Ce +4, Tl +1, Zn +2 and O -2.

The modes are from r²SCAN+rVV10, and the response to a field from r²SCAN, in our DFT code.

Light and a polar vibration of the same frequency mix into a phonon polariton. Its wave vector is k = 2πν√ε(ν), where ε(ν) is ε∞ plus each mode's S/(ν₀² − ν²). The strengths S follow from the Born charges and the modes, and are printed in the log of the infrared spectrum.

With ε∞ of 6.748, 6.872 and 6.472 along x, y and z, and without damping, these give the following. A dash marks a negative permittivity, at which no wave travels. Only the diagonal is used, which is approximate in a crystal of this low symmetry.

| cm⁻¹ | ε xx | ε yy | ε zz | k/2π along x, y, z's fields (cm⁻¹) |
| --- | --- | --- | --- | --- |
| 10.4 | 27.32 | 26.77 | 21.48 | 54 54 48 |
| 20.4 | 28.00 | 27.53 | 22.48 | 108 107 97 |
| 30.4 | 28.65 | 26.53 | 17.27 | 163 157 126 |
| 40.4 | 27.24 | 30.80 | 26.34 | 211 224 207 |
| 50.4 | 117.12 | 48.03 | 40.23 | 545 349 320 |
| 60.4 | 26.12 | 0.45 | 24.74 | 309 41 300 |
| 70.4 | 26.62 | 27.54 | 16.76 | 363 369 288 |
| 80.4 | 31.35 | 20.65 | 17.11 | 450 365 333 |
| 90.4 | 27.41 | 22.33 | 7.09 | 473 427 241 |
| 100.4 | 19.18 | 25.56 | 19.06 | 440 508 438 |
| 110.4 | 24.65 | 23.67 | 18.58 | 548 537 476 |
| 120.4 | 35.83 | 30.16 | 22.24 | 721 661 568 |
| 130.4 | 34.71 | 33.70 | 20.84 | 768 757 595 |
| 140.4 | 32.32 | 36.08 | 17.55 | 798 843 588 |
| 150.4 | -26.32 | 27.21 | 20.21 | – 785 676 |
| 160.4 | 35.25 | 100.27 | 37.45 | 952 1606 982 |
| 170.4 | 4.50 | 5.18 | 13.82 | 362 388 633 |
| 180.4 | 320.06 | 71.94 | -0.29 | 3227 1530 – |
| 190.4 | 34.28 | 35.11 | -1.42 | 1115 1128 – |
| 200.4 | 40.06 | 39.35 | 7.75 | 1268 1257 558 |
| 210.4 | 52.86 | 53.42 | 30.71 | 1530 1538 1166 |
| 220.4 | 30.63 | 75.00 | 24.64 | 1220 1909 1094 |
| 230.4 | 50.21 | 77.50 | 17.88 | 1633 2028 974 |
| 240.4 | -92.80 | 97.80 | -15.86 | – 2377 – |
| 250.4 | 180.14 | 533.33 | 42.14 | 3361 5783 1625 |
| 260.4 | 156.68 | 132.13 | 18.73 | 3259 2993 1127 |
| 270.4 | -4.50 | -159.20 | 35.51 | – – 1611 |
| 280.4 | -134.51 | -80.98 | 89.98 | – – 2660 |
| 290.4 | -57.13 | -42.20 | -3.15 | – – – |
| 300.4 | -36.30 | -22.19 | 38.57 | – – 1866 |
| 310.4 | -128.73 | -32.45 | -1367.87 | – – – |
| 320.4 | -13.36 | -12.80 | 36.17 | – – 1927 |
| 330.4 | -2.10 | -8.73 | -614.85 | – – – |
| 340.4 | -16.42 | 9.02 | -50.19 | – 1022 – |
| 350.4 | -20.68 | -7.59 | -14.25 | – – – |
| 360.4 | -19.28 | -12.88 | -18.82 | – – – |
| 370.4 | -1.79 | 5.40 | -4.35 | – 860 – |
| 380.4 | -11.17 | -7.21 | -2.99 | – – – |
| 390.4 | -5.05 | 10.89 | -5.15 | – 1288 – |
| 400.4 | -3.60 | -8.37 | -7.28 | – – – |
| 410.4 | -25.73 | -53.49 | -33.02 | – – – |
| 420.4 | -3.90 | -7.29 | 3.52 | – – 788 |
| 430.4 | 10.28 | -0.61 | -4.66 | 1380 – – |
| 440.4 | 0.00 | 1.71 | -7.62 | 22 576 – |
| 450.4 | -0.62 | 15.69 | 27.44 | – 1784 2360 |
| 460.4 | -3.93 | -2.82 | -10.86 | – – – |
| 470.4 | 4.97 | -0.25 | -1.57 | 1049 – – |
| 480.4 | -10.39 | -2.07 | -13.66 | – – – |
| 490.4 | -0.87 | 0.67 | -1.11 | – 401 – |
| 500.4 | -0.16 | -2.39 | -2.11 | – – – |
| 510.4 | 0.84 | 1.72 | 2.68 | 467 670 835 |
| 520.4 | 1.46 | 3.75 | 0.85 | 628 1008 479 |
| 530.4 | -5.18 | -7.10 | -9.66 | – – – |
| 540.4 | 1.72 | 1.87 | 5.30 | 708 740 1244 |
| 550.4 | 3.24 | 1.20 | 0.44 | 991 602 364 |
| 560.4 | -0.59 | 1.51 | 1.18 | – 689 608 |
| 570.4 | 1.44 | 2.04 | 1.50 | 685 814 698 |
| 580.4 | 2.19 | 2.43 | 2.13 | 858 905 847 |
| 590.4 | 2.81 | 2.98 | 2.40 | 989 1019 915 |
| 600.4 | 2.59 | 2.80 | 2.66 | 966 1004 978 |
| 610.4 | -0.39 | 1.52 | 3.15 | – 754 1083 |
| 620.4 | 3.12 | 2.84 | 3.24 | 1096 1045 1116 |
| 630.4 | 5.01 | 3.65 | 5.29 | 1411 1205 1449 |
| 640.4 | 2.45 | 3.57 | 2.49 | 1001 1210 1010 |
| 650.4 | 2.74 | 3.09 | 2.82 | 1077 1143 1092 |
| 660.4 | 3.24 | 3.49 | 3.82 | 1189 1234 1291 |
| 670.4 | 3.22 | 3.58 | 2.55 | 1203 1268 1071 |
| 680.4 | 3.47 | 3.76 | 3.18 | 1268 1320 1213 |
| 690.4 | 3.64 | 3.90 | 3.43 | 1317 1364 1278 |
| 700.4 | 3.78 | 4.02 | 3.60 | 1361 1405 1329 |
| 710.4 | 3.90 | 4.14 | 3.74 | 1403 1445 1374 |
| 720.4 | 4.01 | 4.24 | 3.87 | 1442 1483 1416 |
| 730.4 | 4.11 | 4.33 | 3.97 | 1481 1520 1456 |
| 740.4 | 4.20 | 4.42 | 4.07 | 1518 1556 1494 |
| 750.4 | 4.29 | 4.50 | 4.16 | 1555 1592 1531 |
| 760.4 | 4.37 | 4.58 | 4.25 | 1590 1627 1567 |
| 770.4 | 4.45 | 4.65 | 4.33 | 1625 1661 1603 |
| 780.4 | 4.52 | 4.72 | 4.40 | 1660 1696 1637 |
| 790.4 | 4.59 | 4.79 | 4.47 | 1694 1729 1671 |
| 800.4 | 4.66 | 4.85 | 4.54 | 1727 1762 1705 |
| 810.4 | 4.72 | 4.91 | 4.60 | 1760 1795 1737 |
| 820.4 | 4.78 | 4.96 | 4.65 | 1793 1828 1770 |
| 830.4 | 4.83 | 5.02 | 4.71 | 1826 1860 1802 |

Where some of the whole tensor's principal values are negative and others positive the crystal is hyperbolic, and guides light on cones. These are the ranges over which the number of negative values stays the same, leaving out those narrower than 3 cm⁻¹:

| From (cm⁻¹) | To (cm⁻¹) | Signs |
| --- | --- | --- |
| 261 | 264 | one principal value negative |
| 271 | 275 | two negative |
| 282 | 288 | two negative |
| 293 | 296 | two negative |
| 297 | 306 | two negative |
| 307 | 310 | two negative |
| 310 | 314 | all three negative |
| 316 | 329 | two negative |
| 330 | 333 | two negative |
| 353 | 356 | all three negative |
| 360 | 363 | all three negative |
| 374 | 381 | all three negative |
| 387 | 391 | two negative |
| 392 | 395 | two negative |
| 396 | 399 | all three negative |
| 399 | 404 | two negative |
| 410 | 415 | all three negative |
| 416 | 423 | two negative |
| 442 | 446 | two negative |
| 451 | 458 | all three negative |
| 460 | 464 | all three negative |
| 464 | 472 | two negative |
| 472 | 475 | all three negative |
| 482 | 486 | two negative |
| 487 | 496 | two negative |
| 500 | 505 | one principal value negative |
| 507 | 510 | one principal value negative |
| 511 | 517 | one principal value negative |
| 530 | 534 | two negative |
| 534 | 541 | one principal value negative |
| 545 | 548 | one principal value negative |
| 556 | 562 | one principal value negative |
| 634 | 638 | one principal value negative |

A flat face binds a surface polariton near where ε rises through −1, and a small sphere resonates where it rises through −2. Taking each axis as if it were isotropic, and leaving out crossings that lie within 1 cm⁻¹ of a mode with strength along that axis:

| Axis | ε = −1 (cm⁻¹) | ε = −2 (cm⁻¹) |
| --- | --- | --- |
| x | 220, 267, 275, 343, 356, 364, 370, 402, 407, 428, 457, 463, 475, 485, 490, 532, 560, 635 | 220, 267, 275, 343, 356, 364, 370, 401, 407, 425, 444, 455, 461, 475, 479, 483, 531, 559, 635 |
| y | 259, 262, 267, 343, 351, 364, 370, 387, 416, 434, 443, 450, 468, 475, 501, 535 | 259, 262, 267, 351, 363, 370, 416, 429, 434, 439, 443, 449, 463, 473, 501 |
| z | 64, 89, 283, 291, 314, 336, 351, 364, 381, 391, 394, 402, 416, 419, 471, 491, 501, 506, 513, 543, 546, 635 | 64, 283, 290, 314, 336, 351, 363, 371, 381, 391, 394, 402, 415, 419, 470, 478, 485, 532, 542, 635 |

With a break of under 0.5 cm⁻¹ taken as none, the widest band in which ε is under −1 is 310.3–328.3 cm⁻¹ along x, 279.5–306.2 cm⁻¹ along y and 351.9–363.6 cm⁻¹ along z. Such a band can end within 1 cm⁻¹ of a mode, and so at a crossing that the table leaves out.

Along y the end at 306.2 cm⁻¹ is only a weak mode's break. With breaks of under 2 cm⁻¹ passed over, as a little damping would close them, the band goes on to 334.3 cm⁻¹.

Along z the end at 363.6 cm⁻¹ is only a weak mode's break. With breaks of under 2 cm⁻¹ passed over, as a little damping would close them, the band goes on to 381.1 cm⁻¹.

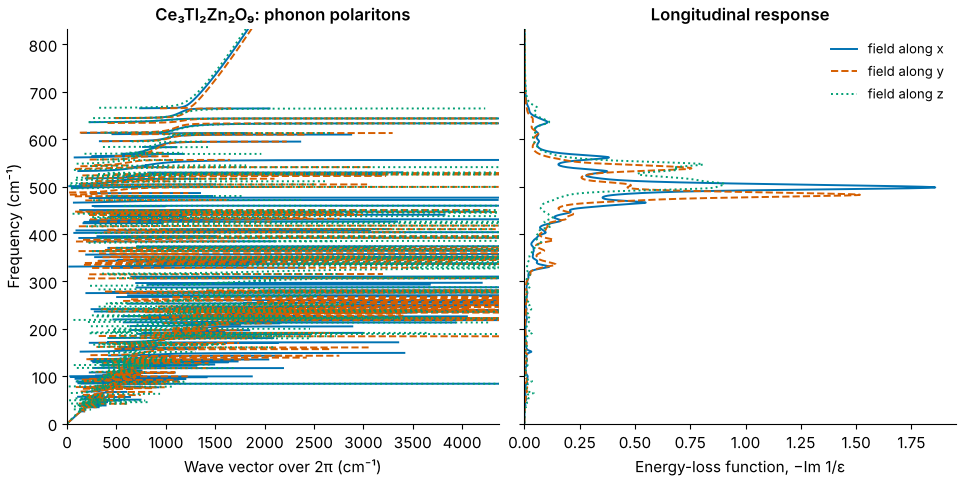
Left: the dispersion of light in polymorph S1 of Ce3Tl2Zn2O9, without damping, for a field along each Cartesian axis. No wave travels where a curve is missing. Right: the energy-loss function with the assumed widths, which peaks at the longitudinal frequencies.

The widest ranges over which it is hyperbolic without a break, on a grid with steps of 0.14 cm⁻¹, are 314–338, 290–310 and 482–497 cm⁻¹.
